# Isotope shifts of the vibrations: Ta3Al5Te12N2, polymorph S1

The nominal charges in Ta3Al5Te12N2 are Ta +5, Al +3, Te -2 and N -3.

The state of this polymorph that was run is S2.

The modes are from r²SCAN+rVV10, in our DFT code. The log of the vibrations tells of the occupations.

Changing an isotope changes the masses and leaves the force constants alone, so the shifts show which atoms each line belongs to. The dynamical matrix was built again from the force constants that were calculated for the vibrations at Γ, with each of the elements below in turn given another mass, and modes were paired by the overlap of their eigenvectors. A star marks a pair whose squared overlap is under 0.7, where the new mass mixes neighbouring modes and the shift means little. The masses are physical constants.

| Element | Usual mass (amu) | Substituted mass (amu) |
| --- | --- | --- |
| N | 14.007 | 15.000 |
| Te | 127.600 | 129.906 |

| cm⁻¹ | Symmetry | N's share (%), and shift with ¹⁵N (cm⁻¹) | Te's share (%), and shift with ¹³⁰Te (cm⁻¹) |
| --- | --- | --- | --- |
| 26.2 | A | 1, -0.01 | 82, -0.19 |
| 27.8 | A | 1, -0.01 | 76, -0.19 |
| 31.7 | A | 1, -0.01 | 84, -0.24 |
| 34.4 | A | 1, -0.01 | 88, -0.27 |
| 37.5 | A | 0, 0.00 | 93, -0.31 |
| 39.3 | A | 0, 0.00 | 92, -0.32 |
| 40.5 | A | 0, -0.01 | 86, -0.31 |
| 43.8 | A | 0, 0.00 | 88, -0.35 |
| 46.4 | A | 0, -0.01 | 91, -0.38 |
| 46.8 | A | 1, -0.01 | 91, -0.38 |
| 48.2 | A | 0, 0.00 | 82, -0.35 |
| 50.7 | A | 0, -0.01 | 86, -0.39 |
| 53.0 | A | 0, -0.01 | 80, -0.38 |
| 54.3 | A | 0, 0.00 | 82, -0.40 |
| 55.0 | A | 1, -0.01 | 77, -0.38 |
| 57.1 | A | 0, -0.01 | 86, -0.44 |
| 58.5 | A | 0, -0.01 | 86, -0.45 |
| 59.8 | A | 1, -0.02 | 89, -0.47 |
| 61.7 | A | 2, -0.04 | 81, -0.45 |
| 62.9 | A | 0, -0.01 | 85, -0.48 |
| 67.2 | A | 1, -0.02 | 78, -0.47 |
| 68.3 | A | 1, -0.02 | 82, -0.50 |
| 70.2 | A | 0, -0.01 | 82, -0.52 |
| 70.8 | A | 2, -0.05 | 85, -0.54 |
| 71.7 | A | 1, -0.02 | 85, -0.54 |
| 72.5 | A | 1, -0.02 | 84, -0.55 |
| 74.7 | A | 1, -0.02 | 89, -0.60 |
| 74.9 | A | 2, -0.04 | 82, -0.55 |
| 76.2 | A | 1, -0.03 | 86, -0.59 |
| 76.5 | A | 1, -0.03 | 75, -0.51 |
| 78.9 | A | 1, -0.02 | 79, -0.56 |
| 79.5 | A | 0, -0.01 | 78, -0.56 |
| 81.0 | A | 1, -0.03 | 85, -0.61 |
| 82.7 | A | 1, -0.04 | 78, -0.57 |
| 84.6 | A | 1, -0.03 | 86, -0.65 |
| 85.3 | A | 1, -0.02 | 85, -0.65 |
| 87.5 | A | 0, -0.02 | 87, -0.68 |
| 90.2 | A | 1, -0.03 | 79, -0.64 |
| 92.4 | A | 1, -0.03 | 66, -0.55 |
| 93.0 | A | 0, -0.01 | 85, -0.70 |
| 94.3 | A | 1, -0.02 | 76, -0.63 |
| 96.4 | A | 1, -0.02 | 75, -0.64 |
| 99.1 | A | 0, -0.02 | 79, -0.72 |
| 99.5 | A | 0, -0.01 | 81, -0.71 |
| 101.6 | A | 1, -0.02 | 80, -0.73 |
| 103.4 | A | 1, -0.03 | 84, -0.78 |
| 104.0 | A | 0, -0.02 | 83, -0.77 |
| 105.2 | A | 1, -0.03 | 65, -0.62 |
| 108.3 | A | 1, -0.02 | 78, -0.74 |
| 109.5 | A | 2, -0.09 | 38, -0.39 |
| 110.1 | A | 0, -0.02 | 86, -0.84 |
| 112.3 | A | 0, -0.01 | 88, -0.88 |
| 113.1 | A | 1, -0.02 | 77, -0.76 |
| 115.9 | A | 0, -0.02 | 86, -0.89 |
| 117.1 | A | 0, -0.02 | 93, -0.97 |
| 118.3 | A | 0, -0.01 | 87, -0.92 |
| 120.8 | A | 1, -0.05 | 83, -0.90 |
| 121.8 | A | 0, -0.02 | 80, -0.86 |
| 122.6 | A | 0, -0.01 | 89, -0.97 |
| 124.5 | A | 0, -0.01 | 92, -1.02 |
| 128.0 | A | 0, 0.00 | 94, -1.07 |
| 129.1 | A | 0, -0.01 | 83, -0.96 |
| 131.5 | A | 0, -0.01 | 85, -1.00 |
| 133.4 | A | 0, -0.01 | 79, -0.93 |
| 135.3 | A | 0, -0.01 | 87, -1.05 |
| 140.4 | A | 0, -0.01 | 89, -1.12 |
| 142.2 | A | 0, -0.02 | 76, -0.97 |
| 143.5 | A | 0, -0.02 | 70, -0.90 |
| 146.8 | A | 0, -0.02 | 64, -0.82 |
| 149.3 | A | 0, -0.01 | 64, -0.85 |
| 150.5 | A | 0, -0.01 | 82, -1.08 |
| 155.4 | A | 1, -0.03 | 41, -0.58 |
| 157.5 | A | 0, 0.00 | 95, -1.32 |
| 162.1 | A | 1, -0.03 | 40, -0.58 |
| 168.5 | A | 0, -0.01 | 42, -0.64 |
| 172.4 | A | 0, -0.02 | 96, -1.47 |
| 173.9 | A | 0, -0.01 | 99, -1.53 |
| 176.3 | A | 0, -0.01 | 34, -0.53 |
| 178.0 | A | 0, -0.02 | 37, -0.58 |
| 181.2 | A | 0, -0.01 | 39, -0.62 |
| 185.8 | A | 0, -0.03 | 36, -0.60 |
| 188.4 | A | 1, -0.11 | 28, -0.51 |
| 190.0 | A | 2, -0.11 | 30, -0.45 |
| 194.0 | A | 1, -0.12 | 41, -0.73 |
| 194.8 | A | 4, -0.30 | 19, -0.32 |
| 200.2 | A | 0, 0.04 | 39, -0.66 |
| 203.9 | A | 64, -4.63 | 15, -0.27 |
| 210.6 | A | 7, -0.55 | 35, -0.69 |
| 213.4 | A | 5, -0.34 | 36, -0.65 |
| 224.9 | A | 0, -0.04 | 56, -1.12 |
| 228.8 | A | 35, -3.03 | 18, -0.36 |
| 238.0 | A | 15, -1.25 | 17, -0.35 |
| 243.0 | A | 22, -1.87 | 18, -0.40 |
| 254.6 | A | 14, -1.22 | 16, -0.35 |
| 256.2 | A | 11, -0.93 | 17, -0.38 |
| 260.5 | A | 13, -1.07 | 16, -0.36 |
| 273.5 | A | 6, -0.56 | 13, -0.31 |
| 277.0 | A | 10, -0.93 | 15, -0.36 |
| 285.5 | A | 0, -0.12 | 17, -0.42 |
| 293.9 | A | 9, -0.57 | 11, -0.30 |
| 294.9 | A | 12, 0.57* | 13, -0.34 |
| 296.9 | A | 19, 0.86* | 13, -0.34 |
| 298.1 | A | 6, -0.54 | 14, -0.38 |
| 299.3 | A | 58, -10.58* | 6, -0.16 |
| 304.3 | A | 2, -0.16 | 11, -0.29 |
| 309.2 | A | 2, -0.16 | 9, -0.23 |
| 316.0 | A | 1, -0.07 | 12, -0.35 |
| 322.6 | A | 3, -0.31 | 8, -0.22 |
| 325.1 | A | 2, -0.18 | 8, -0.23 |
| 327.4 | A | 1, -0.06 | 10, -0.29 |
| 333.1 | A | 2, -0.26 | 8, -0.23 |
| 337.9 | A | 1, -0.12 | 8, -0.24 |
| 340.5 | A | 1, -0.12 | 13, -0.39 |
| 341.3 | A | 2, -0.22 | 9, -0.27 |
| 357.2 | A | 20, -3.63* | 3, -0.11 |
| 361.2 | A | 12, -0.80 | 4, -0.14 |
| 365.0 | A | 55, -8.45* | 4, -0.14 |
| 368.5 | A | 9, -0.66 | 5, -0.15 |
| 372.2 | A | 30, -1.51 | 7, -0.22 |
| 519.1 | A | 0, -0.05 | 1, -0.04 |
| 538.3 | A | 0, -0.04 | 1, -0.05 |
| 568.7 | A | 96, -18.38 | 0, 0.00 |
| 596.6 | A | 99, -19.79 | 0, 0.00 |
| 703.3 | A | 97, -22.92 | 0, -0.01 |
| 709.1 | A | 97, -23.06 | 0, -0.01 |
| 781.6 | A | 73, -19.15 | 0, 0.00 |
| 797.5 | A | 73, -19.38 | 0, 0.00 |
| 918.9 | A | 80, -24.54 | 0, 0.00 |
| 933.4 | A | 80, -24.88 | 0, 0.00 |

For a small change of mass, or a mode that the element dominates, and unless the mode mixes with a near one of its own symmetry, a shift is close to ω[√(1 − s(1 − m/m′)) − 1], where m and m′ are the two masses and s is the element's share of the kinetic energy. That is exact for a diatomic molecule, and for any mode to first order in the change of mass. For the mode at 933 cm⁻¹ (A) with ¹⁵N that is 933.4 × [√(1 − 0.795 × 0.0662) − 1] = -24.90 cm⁻¹, against -24.88 from the whole matrix. The shifts are harmonic, and leave out the change of volume and the disorder of a mixture of isotopes.

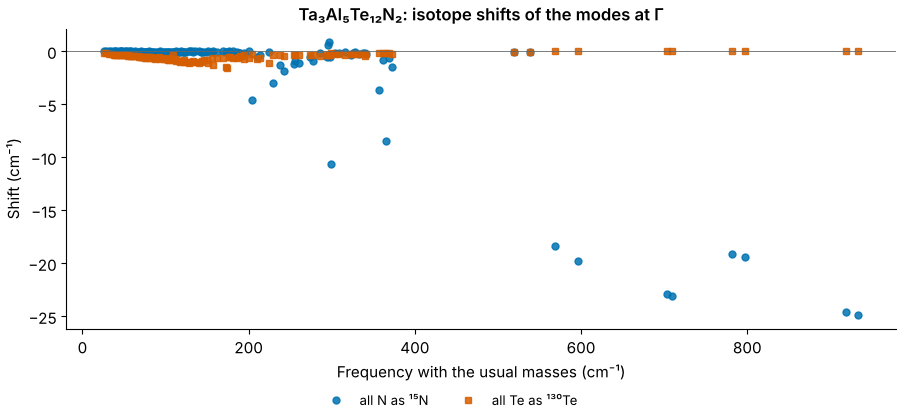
How far each real mode at Γ of polymorph S1 of Ta3Al5Te12N2 moves when all atoms of one element are given another isotope's mass.
